# Photoelasticity: NaLi6Cr8CuO28, polymorph S64

The nominal charges in NaLi6Cr8CuO28 are Na +1, Li +1, Cr +6, Cu +1 and O -2.

The modes are from r²SCAN+rVV10, and the response to a field from r²SCAN, in our DFT code.

A strain changes the refractive indices. The photoelastic tensor p is the slope of the inverse of ε∞ against the strain.

The relaxed cell was strained in each of the six ways, in both senses, with the atoms held at their fractional places. The stress in GPa, positive in tension, and the forces in eV/Å are from r²SCAN+rVV10 on a mesh of 5×5×4 k-points. ε∞ is from r²SCAN on a mesh of 4×4×3. That was only the starting mesh: at a gap of 0.91 eV our DFT code was left to choose the final one, which needn't settle ε∞ itself, and a finer start needn't end on a finer mesh. Shears are engineering strains, and tensors are listed as xx, yy, zz, yz, xz and xy. Our DFT code returned:

```
strain xx +1%
stress 2.1866 0.6848 0.8932 0.0033 0.1338 -0.0121
ε∞ 4.380660 4.060786 4.182734 0.087395 -0.053152 0.271064
Li1 0.02628 0.00179 0.01661
Li2 0.02856 -0.00369 0.01376
Li3 -0.02343 0.00044 -0.00911
Li4 -0.02377 -0.00107 -0.01400
Li5 0.02765 -0.00250 0.01495
Li6 -0.03263 -0.00549 -0.01314
O1 -0.01744 -0.03386 -0.02068
O2 -0.06792 0.09910 -0.04759
O3 -0.12423 -0.02552 0.14792
O4 0.00718 0.04264 -0.01625
O5 0.03027 0.16170 -0.01971
O6 -0.10626 -0.07944 -0.04073
O7 -0.09922 0.02606 0.13436
O8 0.11040 -0.02880 -0.13964
O9 0.07178 0.10984 0.04402
O10 -0.00847 -0.20615 0.00752
O11 0.00879 -0.03623 0.01830
O12 0.11307 0.02214 -0.13461
O13 0.12569 -0.11924 0.08796
O14 -0.00005 0.03655 0.02108
O15 0.00039 -0.03804 -0.02137
O16 -0.06226 0.10375 -0.05039
O17 -0.07279 -0.03331 0.10568
O18 0.00686 0.03966 -0.02135
O19 -0.00761 0.18499 0.01105
O20 -0.06600 -0.09087 -0.05771
O21 -0.14324 0.01953 0.16682
O22 0.11557 -0.02085 -0.14513
O23 0.02833 0.10042 0.03822
O24 -0.00316 -0.22113 0.00122
O25 0.02368 -0.01466 0.00752
O26 0.10530 0.01576 -0.11825
O27 0.07771 -0.10840 0.05896
O28 -0.01619 0.04793 0.02877
Na1 -0.03269 -0.01560 -0.01842
Cr1 -0.18219 -0.13175 -0.15882
Cr2 -0.15018 0.14624 -0.10991
Cr3 0.19946 -0.14057 0.13615
Cr4 0.10789 0.18103 0.07255
Cr5 -0.23008 -0.12480 -0.09913
Cr6 -0.13902 0.14095 -0.16349
Cr7 0.18160 -0.13809 0.14493
Cr8 0.17636 0.15190 0.11674
Cu1 0.03605 -0.01240 0.02438

strain xx -1%
stress -2.3276 -0.7226 -0.9384 0.0009 -0.1589 0.0144
ε∞ 4.395643 4.106794 4.238509 0.094242 -0.042826 0.278775
Li1 -0.03074 -0.00040 -0.01691
Li2 -0.03208 0.00290 -0.01624
Li3 0.02989 -0.00222 0.01017
Li4 0.02531 0.00120 0.01581
Li5 -0.02933 0.00199 -0.01555
Li6 0.03696 0.00492 0.01408
O1 0.01636 0.03408 0.02106
O2 0.06542 -0.10194 0.04702
O3 0.12571 0.02689 -0.15497
O4 -0.00665 -0.03913 0.01766
O5 -0.02825 -0.18393 0.01848
O6 0.10461 0.07969 0.03688
O7 0.10009 -0.02786 -0.14002
O8 -0.10964 0.02940 0.14032
O9 -0.06663 -0.11224 -0.04315
O10 0.00619 0.22658 -0.00922
O11 -0.00630 0.03457 -0.01820
O12 -0.11449 -0.02175 0.14249
O13 -0.12328 0.11879 -0.08724
O14 0.00079 -0.03558 -0.02093
O15 -0.00038 0.03517 0.01772
O16 0.06205 -0.10679 0.05238
O17 0.06998 0.03412 -0.10895
O18 -0.00593 -0.03756 0.02076
O19 0.01034 -0.20594 -0.00688
O20 0.06092 0.09031 0.05566
O21 0.14521 -0.02147 -0.17652
O22 -0.11562 0.02292 0.15012
O23 -0.02464 -0.10486 -0.03731
O24 0.00282 0.24171 -0.00195
O25 -0.02384 0.01522 -0.00518
O26 -0.10964 -0.01659 0.12363
O27 -0.07563 0.11184 -0.05901
O28 0.01590 -0.04690 -0.02865
Na1 0.03561 0.01860 0.02157
Cr1 0.20858 0.14786 0.17171
Cr2 0.17211 -0.15751 0.12166
Cr3 -0.23278 0.15250 -0.14747
Cr4 -0.12908 -0.19259 -0.08466
Cr5 0.26250 0.13668 0.10545
Cr6 0.16377 -0.15563 0.17995
Cr7 -0.21690 0.15433 -0.15274
Cr8 -0.19826 -0.16684 -0.12612
Cu1 -0.04106 0.01546 -0.02668

strain yy +1%
stress 0.6840 2.7994 1.2017 -0.0021 0.1150 0.0142
ε∞ 4.391999 4.095267 4.204660 0.091999 -0.039218 0.279818
Li1 -0.00685 -0.01733 0.00287
Li2 -0.00833 0.01621 0.00000
Li3 0.00890 0.01945 -0.00453
Li4 0.00248 -0.01586 -0.00248
Li5 -0.00443 0.01649 0.00329
Li6 0.00778 0.01855 -0.00159
O1 -0.05435 -0.46251 -0.22884
O2 -0.13772 0.29383 -0.18194
O3 -0.04783 -0.02869 0.04862
O4 0.04099 0.49877 -0.21424
O5 0.00618 0.05363 -0.00747
O6 -0.14224 -0.19321 -0.13075
O7 -0.03979 0.03371 0.05716
O8 0.05206 -0.03617 -0.05899
O9 0.14577 0.30860 0.16796
O10 -0.00245 -0.09096 0.00172
O11 0.00265 -0.45431 0.23500
O12 0.04070 0.03855 -0.05232
O13 0.14089 -0.20955 0.14563
O14 -0.02621 0.44934 0.23048
O15 0.01958 -0.44571 -0.23736
O16 -0.14211 0.29896 -0.16908
O17 -0.02997 -0.06102 0.03281
O18 0.03963 0.45940 -0.23075
O19 -0.00568 0.07476 0.00497
O20 -0.11985 -0.23293 -0.17407
O21 -0.03846 0.02034 0.02640
O22 0.04498 -0.03171 -0.04589
O23 0.09744 0.25962 0.14802
O24 -0.00408 -0.12183 0.00224
O25 0.01747 -0.32216 0.19656
O26 0.04241 -0.01170 -0.02336
O27 0.14438 -0.27050 0.16956
O28 -0.07099 0.46029 0.22030
Na1 0.01197 0.00343 0.00458
Cr1 0.09498 0.15198 0.36927
Cr2 0.04161 -0.21295 0.33473
Cr3 -0.11344 0.08883 -0.33530
Cr4 -0.01400 -0.23902 -0.32361
Cr5 0.16061 0.14966 0.36135
Cr6 0.04958 -0.24898 0.34671
Cr7 -0.11382 0.19557 -0.35297
Cr8 -0.08613 -0.17677 -0.34341
Cu1 -0.00432 -0.02610 0.00873

strain yy -1%
stress -0.7232 -2.9466 -1.2870 0.0059 -0.1195 -0.0131
ε∞ 4.382179 4.072278 4.215855 0.089676 -0.056639 0.270304
Li1 0.00658 0.01919 -0.00137
Li2 0.00868 -0.01769 -0.00070
Li3 -0.00670 -0.02163 0.00447
Li4 -0.00428 0.01573 0.00264
Li5 0.00682 -0.01721 -0.00243
Li6 -0.00849 -0.01985 0.00070
O1 0.05755 0.48862 0.24709
O2 0.14760 -0.30619 0.19181
O3 0.04939 0.02933 -0.05047
O4 -0.04404 -0.52614 0.23414
O5 0.00048 -0.05671 0.00452
O6 0.15179 0.19745 0.13297
O7 0.04133 -0.03465 -0.05940
O8 -0.05211 0.03550 0.05526
O9 -0.15433 -0.32167 -0.17700
O10 -0.00076 0.08956 -0.00287
O11 0.00009 0.47762 -0.25338
O12 -0.04209 -0.03793 0.05617
O13 -0.14727 0.21158 -0.14908
O14 0.02910 -0.47267 -0.24859
O15 -0.02140 0.46673 0.25205
O16 0.15480 -0.31164 0.18103
O17 0.02681 0.06398 -0.03012
O18 -0.04190 -0.48254 0.24853
O19 0.00747 -0.07513 -0.00009
O20 0.12568 0.23750 0.18026
O21 0.03947 -0.02186 -0.02871
O22 -0.04551 0.03344 0.04545
O23 -0.10937 -0.27297 -0.15832
O24 0.00580 0.12003 -0.00207
O25 -0.01786 0.33971 -0.20969
O26 -0.04672 0.01447 0.02160
O27 -0.15478 0.28076 -0.17810
O28 0.07664 -0.48438 -0.23792
Na1 -0.01371 -0.00264 -0.00374
Cr1 -0.10237 -0.16025 -0.39727
Cr2 -0.04608 0.23275 -0.35725
Cr3 0.11729 -0.09598 0.36074
Cr4 0.01279 0.26379 0.34148
Cr5 -0.17485 -0.16109 -0.39231
Cr6 -0.05078 0.27081 -0.36968
Cr7 0.11562 -0.20565 0.38476
Cr8 0.09531 0.19019 0.37113
Cu1 0.00830 0.02774 -0.00621

strain zz +1%
stress 0.8846 1.2096 2.5296 0.0086 -0.5149 -0.0053
ε∞ 4.405736 4.081752 4.231930 0.092716 -0.043494 0.277325
Li1 -0.00232 0.02168 -0.01290
Li2 0.00084 -0.02087 -0.00356
Li3 0.00507 -0.02408 0.00978
Li4 -0.00067 0.01884 0.00102
Li5 -0.00116 -0.01624 -0.00623
Li6 0.00205 -0.01951 0.00423
O1 -0.03859 -0.17096 -0.16681
O2 -0.09899 0.14536 -0.16702
O3 -0.21332 -0.05406 0.37398
O4 0.00420 0.15899 -0.12932
O5 0.00575 0.01820 -0.00847
O6 -0.12007 -0.08946 -0.12248
O7 -0.20723 0.06029 0.40878
O8 0.20651 -0.08668 -0.40188
O9 0.09664 0.12784 0.12513
O10 -0.00455 -0.03574 0.00108
O11 0.01089 -0.18139 0.16937
O12 0.20710 0.06631 -0.39769
O13 0.13032 -0.12915 0.18554
O14 0.00121 0.18099 0.16519
O15 0.00088 -0.18151 -0.17415
O16 -0.09635 0.13904 -0.14469
O17 -0.17142 -0.05766 0.36298
O18 0.00766 0.17788 -0.15815
O19 0.00603 0.02770 0.00886
O20 -0.11659 -0.15820 -0.21147
O21 -0.22680 0.01813 0.38016
O22 0.21377 -0.04698 -0.39115
O23 0.07122 0.12624 0.13692
O24 0.00163 -0.03958 0.00578
O25 0.01753 -0.15201 0.16373
O26 0.18825 0.01985 -0.31596
O27 0.10677 -0.13542 0.15185
O28 -0.02034 0.16455 0.14642
Na1 -0.00223 0.02539 0.00552
Cr1 0.26738 0.07219 -0.11004
Cr2 0.26663 -0.09395 -0.14896
Cr3 -0.26078 0.11080 0.14768
Cr4 -0.28447 -0.06955 0.13012
Cr5 0.29405 0.05655 -0.14083
Cr6 0.30232 -0.01170 -0.09638
Cr7 -0.28930 0.08444 0.12710
Cr8 -0.26362 -0.08723 0.11584
Cu1 0.00409 0.04064 -0.01893

strain zz -1%
stress -0.9474 -1.2784 -2.6389 -0.0048 0.5730 0.0082
ε∞ 4.368896 4.086460 4.188496 0.089140 -0.052851 0.272482
Li1 0.00114 -0.02235 0.01601
Li2 -0.00146 0.02165 0.00372
Li3 -0.00189 0.02453 -0.01179
Li4 -0.00016 -0.02070 -0.00160
Li5 0.00274 0.01749 0.00868
Li6 -0.00179 0.01993 -0.00576
O1 0.03890 0.17588 0.16954
O2 0.10295 -0.15190 0.16994
O3 0.23079 0.05817 -0.39643
O4 -0.00367 -0.15903 0.13170
O5 0.00076 -0.02132 0.00525
O6 0.12465 0.09121 0.12112
O7 0.22537 -0.06592 -0.43586
O8 -0.22212 0.09256 0.42151
O9 -0.09782 -0.13175 -0.12559
O10 0.00149 0.03418 -0.00206
O11 -0.00840 0.18488 -0.17163
O12 -0.22503 -0.07022 0.42517
O13 -0.13409 0.13133 -0.18748
O14 -0.00027 -0.18529 -0.16719
O15 -0.00121 0.18414 0.17297
O16 0.10195 -0.14442 0.14891
O17 0.18486 0.06150 -0.38802
O18 -0.00694 -0.18061 0.15925
O19 -0.00457 -0.02765 -0.00397
O20 0.11987 0.16342 0.21507
O21 0.24452 -0.02086 -0.40422
O22 -0.23057 0.05181 0.41359
O23 -0.07685 -0.13366 -0.14054
O24 -0.00049 0.03710 -0.00587
O25 -0.01691 0.15940 -0.16557
O26 -0.20776 -0.02155 0.33642
O27 -0.11124 0.14125 -0.15398
O28 0.02102 -0.16803 -0.14771
Na1 0.00146 -0.02504 -0.00490
Cr1 -0.28907 -0.07139 0.12858
Cr2 -0.28959 0.10033 0.17463
Cr3 0.27660 -0.11929 -0.16887
Cr4 0.30631 0.07698 -0.15700
Cr5 -0.31859 -0.05819 0.16248
Cr6 -0.32386 0.00753 0.11562
Cr7 0.30521 -0.08373 -0.14281
Cr8 0.28758 0.09014 -0.13496
Cu1 -0.00386 -0.04253 0.02366

strain yz +2%
stress -0.0207 -0.0922 -0.0300 2.3351 -0.0032 0.2811
ε∞ 4.376538 4.081313 4.210520 0.122831 -0.046419 0.286875
Li1 0.05749 -0.01243 0.01598
Li2 -0.05421 -0.00230 -0.00675
Li3 -0.04645 0.00573 -0.01387
Li4 0.04328 0.00476 0.00309
Li5 -0.05216 -0.00580 -0.00188
Li6 -0.06320 0.00049 0.00686
O1 -0.06731 -0.45818 -0.30252
O2 0.17552 -0.38214 0.26277
O3 0.07183 0.04974 -0.09938
O4 -0.04024 -0.45362 0.27864
O5 0.04079 -0.01304 0.02635
O6 -0.17229 -0.29011 -0.19288
O7 -0.07106 0.05412 0.11941
O8 0.09924 -0.05044 -0.16286
O9 0.14251 0.32107 0.19691
O10 -0.07474 0.00667 -0.04694
O11 0.00478 0.49384 -0.32943
O12 -0.07834 -0.05399 0.11816
O13 -0.21187 0.29279 -0.23959
O14 -0.02922 0.44348 0.30230
O15 0.02720 -0.45716 -0.31398
O16 0.17047 -0.37042 0.23947
O17 0.04007 0.03803 -0.04231
O18 -0.04362 -0.47463 0.31589
O19 0.08191 0.00554 0.04650
O20 -0.16603 -0.33502 -0.26930
O21 -0.03806 0.01450 0.02805
O22 0.06966 -0.04682 -0.08799
O23 0.12039 0.32177 0.21023
O24 -0.07335 0.00269 -0.05495
O25 0.02048 0.45156 -0.32414
O26 -0.07737 -0.02716 0.08239
O27 -0.19296 0.36089 -0.23823
O28 -0.06783 0.43894 0.28812
Na1 0.06579 0.01690 0.02806
Cr1 -0.33282 0.78017 0.12766
Cr2 0.35360 0.73385 -0.20515
Cr3 -0.33052 -0.72319 0.27218
Cr4 0.39960 -0.69179 -0.13413
Cr5 -0.18724 0.81890 0.10169
Cr6 0.32442 0.73937 -0.03618
Cr7 -0.27307 -0.77249 0.18345
Cr8 0.35869 -0.74337 -0.17870
Cu1 0.07619 -0.03172 0.02700

strain yz -2%
stress -0.0258 -0.0763 -0.0568 -2.3312 -0.0060 -0.2798
ε∞ 4.398004 4.087337 4.211561 0.058533 -0.049530 0.263026
Li1 -0.05761 0.01400 -0.01087
Li2 0.05430 0.00100 0.00866
Li3 0.04844 -0.00779 0.01032
Li4 -0.04488 -0.00493 -0.00517
Li5 0.05480 0.00458 0.00585
Li6 0.06251 -0.00259 -0.01012
O1 0.07439 0.49444 0.32429
O2 -0.15837 0.35742 -0.24210
O3 -0.06986 -0.05233 0.09763
O4 0.03806 0.42535 -0.26226
O5 -0.03399 0.00967 -0.02904
O6 0.19157 0.30283 0.20447
O7 0.07314 -0.05159 -0.12169
O8 -0.09994 0.05012 0.16036
O9 -0.15571 -0.34187 -0.21187
O10 0.07202 -0.00696 0.04620
O11 -0.00256 -0.45781 0.30585
O12 0.07571 0.05902 -0.11415
O13 0.19508 -0.28152 0.22411
O14 0.03145 -0.48054 -0.32465
O15 -0.02861 0.49291 0.33428
O16 -0.15181 0.34719 -0.21974
O17 -0.04407 -0.03721 0.04460
O18 0.04160 0.44073 -0.29592
O19 -0.08015 -0.00676 -0.04140
O20 0.18216 0.35442 0.29138
O21 0.03790 -0.00929 -0.02762
O22 -0.07001 0.04549 0.08781
O23 -0.13803 -0.34673 -0.23026
O24 0.07412 -0.00408 0.05415
O25 -0.02061 -0.41412 0.30003
O26 0.07161 0.03759 -0.08592
O27 0.17483 -0.33933 0.22007
O28 0.07337 -0.47170 -0.30550
Na1 -0.06800 -0.01843 -0.02953
Cr1 0.31761 -0.78679 -0.16595
Cr2 -0.36749 -0.71632 0.17510
Cr3 0.34041 0.70838 -0.23808
Cr4 -0.38968 0.71026 0.15964
Cr5 0.16458 -0.83260 -0.14071
Cr6 -0.33742 -0.73455 0.00436
Cr7 0.28327 0.76348 -0.14203
Cr8 -0.33988 0.75549 0.21250
Cu1 -0.07426 0.03143 -0.01706

strain xz +2%
stress 0.2608 0.2141 -1.1395 0.0031 1.8197 -0.0160
ε∞ 4.352136 4.075456 4.217072 0.095374 -0.007126 0.264786
Li1 0.06101 -0.01163 0.01200
Li2 0.05996 0.01572 0.01482
Li3 -0.04912 0.01424 -0.00360
Li4 -0.05695 -0.02369 -0.01197
Li5 0.06162 0.00827 0.00504
Li6 -0.05879 0.00596 -0.00614
O1 -0.01385 -0.05956 -0.06730
O2 -0.08206 0.14828 -0.16799
O3 0.32659 0.08288 -0.43525
O4 -0.01385 -0.04329 0.00003
O5 -0.03617 0.07566 -0.01929
O6 -0.06866 -0.13876 -0.17470
O7 0.28388 -0.08029 -0.42344
O8 -0.30099 0.10818 0.41896
O9 0.07329 0.13540 0.14154
O10 0.01532 -0.11946 0.00939
O11 0.00890 0.00260 0.02886
O12 -0.29130 -0.08642 0.42935
O13 0.15157 -0.19251 0.21766
O14 0.01930 -0.03704 0.00536
O15 -0.01735 0.03972 0.00039
O16 -0.08163 0.14364 -0.14487
O17 0.25583 0.06827 -0.37753
O18 -0.01783 -0.04853 0.00712
O19 0.02040 0.10378 0.01170
O20 -0.09686 -0.15938 -0.19556
O21 0.36512 -0.05555 -0.47167
O22 -0.30818 0.07353 0.42620
O23 0.06613 0.14928 0.15133
O24 -0.00210 -0.11610 0.00565
O25 -0.01559 0.01625 0.02380
O26 -0.27836 -0.06431 0.37687
O27 0.10183 -0.15795 0.16893
O28 0.03732 -0.08568 -0.03207
Na1 -0.05846 0.01771 -0.00884
Cr1 -0.37189 -0.33352 0.51973
Cr2 -0.27851 0.34030 0.51728
Cr3 0.32265 -0.35573 -0.48395
Cr4 0.19866 0.41977 -0.56473
Cr5 -0.26571 -0.19180 0.57460
Cr6 -0.38412 0.34594 0.59568
Cr7 0.34557 -0.29634 -0.55385
Cr8 0.28530 0.34759 -0.51221
Cu1 0.08803 -0.00545 -0.00732

strain xz -2%
stress -0.3234 -0.2551 1.0358 0.0004 -1.7811 0.0209
ε∞ 4.425375 4.093153 4.207002 0.086362 -0.089574 0.285263
Li1 -0.06498 0.01231 -0.01172
Li2 -0.06334 -0.01542 -0.01745
Li3 0.05456 -0.01513 0.00468
Li4 0.05926 0.02268 0.01414
Li5 -0.06296 -0.00817 -0.00566
Li6 0.06141 -0.00643 0.00623
O1 0.01603 0.05776 0.06618
O2 0.08622 -0.15750 0.16974
O3 -0.30645 -0.07604 0.39624
O4 0.01690 0.04648 0.00052
O5 0.04702 -0.08207 0.01751
O6 0.07607 0.14359 0.17181
O7 -0.26796 0.07267 0.38813
O8 0.28685 -0.09990 -0.38886
O9 -0.07486 -0.14274 -0.14078
O10 -0.02025 0.12352 -0.01163
O11 -0.00925 -0.00457 -0.02771
O12 0.27426 0.08044 -0.39122
O13 -0.15928 0.20054 -0.22162
O14 -0.02150 0.03864 -0.00403
O15 0.02032 -0.04278 -0.00488
O16 0.08711 -0.15241 0.14788
O17 -0.24435 -0.06325 0.34659
O18 0.02237 0.05115 -0.00878
O19 -0.02108 -0.10918 -0.00783
O20 0.10117 0.16770 0.19896
O21 -0.34106 0.04999 0.42701
O22 0.28950 -0.06601 -0.38928
O23 -0.07052 -0.16089 -0.15339
O24 0.00309 0.11793 -0.00601
O25 0.01087 -0.01713 -0.02001
O26 0.25874 0.05793 -0.34381
O27 -0.10853 0.16880 -0.17113
O28 -0.04011 0.08585 0.03212
Na1 0.06041 -0.01374 0.01145
Cr1 0.35307 0.34396 -0.48742
Cr2 0.25873 -0.34386 -0.48687
Cr3 -0.31103 0.35781 0.45456
Cr4 -0.17528 -0.42406 0.53646
Cr5 0.24558 0.19846 -0.55142
Cr6 0.36187 -0.35768 -0.55983
Cr7 -0.33269 0.30744 0.52714
Cr8 -0.26414 -0.35658 0.48708
Cu1 -0.09181 0.00985 0.00693

strain xy +2%
stress -0.0499 0.0056 -0.0322 0.2828 -0.0262 1.2359
ε∞ 4.422753 4.112648 4.238669 0.093234 -0.055598 0.324276
Li1 0.01543 -0.03123 0.01220
Li2 -0.02364 -0.02834 -0.01187
Li3 -0.00520 0.03540 -0.01291
Li4 0.00909 0.03097 0.01106
Li5 -0.01035 -0.03457 -0.01658
Li6 -0.02044 0.02999 -0.02185
O1 -0.05067 -0.12557 -0.05967
O2 0.19216 -0.27982 0.16543
O3 -0.07221 -0.09054 0.10747
O4 0.07451 0.06494 -0.04889
O5 0.25509 -0.01532 0.06154
O6 -0.16183 -0.22331 -0.13540
O7 0.07597 -0.07413 -0.10687
O8 -0.07518 0.09496 0.12817
O9 0.21721 0.28547 0.15452
O10 -0.31581 0.01055 -0.09103
O11 -0.06190 0.00071 0.02239
O12 0.06247 0.07814 -0.10969
O13 -0.23312 0.28782 -0.21383
O14 0.06408 -0.04916 -0.04643
O15 -0.06112 0.02630 0.03562
O16 0.20509 -0.30473 0.17714
O17 -0.03992 -0.07239 0.06210
O18 0.06731 0.06910 -0.05617
O19 0.29884 -0.00384 0.08648
O20 -0.17132 -0.22422 -0.16423
O21 0.06398 -0.06100 -0.08409
O22 -0.06440 0.07798 0.09686
O23 0.18477 0.23974 0.14803
O24 -0.34383 -0.02997 -0.09087
O25 -0.04396 -0.00554 0.03699
O26 0.05479 0.09558 -0.10328
O27 -0.22443 0.30238 -0.18945
O28 0.08427 -0.12978 -0.08037
Na1 -0.01905 0.03180 0.03904
Cr1 -0.21332 0.21332 -0.35767
Cr2 0.19528 0.09373 0.35191
Cr3 -0.23576 -0.22426 -0.38323
Cr4 0.29024 -0.05718 0.44563
Cr5 -0.22145 0.36571 -0.22112
Cr6 0.21281 0.10310 0.36464
Cr7 -0.20201 -0.21167 -0.31661
Cr8 0.25225 -0.20821 0.38397
Cu1 -0.00473 -0.05292 0.03096

strain xy -2%
stress 0.0029 -0.0489 -0.0051 -0.2782 0.0107 -1.2342
ε∞ 4.355733 4.058312 4.184681 0.088591 -0.040848 0.227788
Li1 -0.01655 0.03525 -0.01282
Li2 0.02255 0.02568 0.00891
Li3 0.00899 -0.03891 0.01477
Li4 -0.01018 -0.02887 -0.00918
Li5 0.01143 0.03181 0.01572
Li6 0.02159 -0.03306 0.02291
O1 0.05326 0.12176 0.05736
O2 -0.18640 0.26360 -0.15398
O3 0.07150 0.08909 -0.10932
O4 -0.06982 -0.06047 0.04940
O5 -0.24705 0.00851 -0.06395
O6 0.17087 0.23391 0.14123
O7 -0.07610 0.07473 0.10537
O8 0.07615 -0.09698 -0.13066
O9 -0.22245 -0.30459 -0.16693
O10 0.31297 -0.00296 0.08948
O11 0.06032 -0.00564 -0.02050
O12 -0.06298 -0.07569 0.11453
O13 0.22287 -0.27604 0.20223
O14 -0.06739 0.05084 0.04777
O15 0.06549 -0.03101 -0.04048
O16 -0.19718 0.28881 -0.16271
O17 0.03514 0.07272 -0.06129
O18 -0.06189 -0.06687 0.05394
O19 -0.29616 -0.00277 -0.08174
O20 0.17443 0.23424 0.17414
O21 -0.06442 0.06192 0.08120
O22 0.06647 -0.07781 -0.09678
O23 -0.19208 -0.25654 -0.16069
O24 0.35149 0.04223 0.09176
O25 0.03699 0.00246 -0.03186
O26 -0.05853 -0.09404 0.10664
O27 0.21656 -0.28434 0.17612
O28 -0.08818 0.12664 0.08017
Na1 0.01879 -0.02393 -0.03570
Cr1 0.21074 -0.18719 0.34993
Cr2 -0.19900 -0.11340 -0.35645
Cr3 0.23542 0.24816 0.39120
Cr4 -0.29172 0.03725 -0.43847
Cr5 0.21581 -0.34539 0.20822
Cr6 -0.21125 -0.12497 -0.37000
Cr7 0.19978 0.23645 0.32844
Cr8 -0.24604 0.18286 -0.37458
Cu1 0.00575 0.06252 -0.03333
```

For the strain xx, ε∞ xx has the slope (4.380660 − 4.395643)/0.02 = -0.7491. The slope of the inverse is −ε∞⁻¹ (slope) ε∞⁻¹. Here and for the indices, ε∞ is the unstrained one of the permittivity's run, from a mesh of 4×4×3, whose xx, yy, zz, yz, xz and xy are 4.3866, 4.0832, 4.2100, 0.0909, -0.0481, 0.2749. With the light's pairs xx, yy, zz, yz, xz and xy as rows and the strains as columns, and averaged over the symmetry, p with the atoms held is:

```
 0.038  -0.024  -0.095   0.032   0.090  -0.071
 0.136  -0.066   0.016   0.018   0.024  -0.064
 0.157   0.031  -0.123   0.006  -0.017  -0.075
 0.012  -0.003  -0.006  -0.095  -0.006  -0.006
 0.029  -0.046  -0.027   0.003  -0.111   0.021
 0.010  -0.020  -0.008  -0.037   0.023  -0.126
```

The strain's forces shift the atoms by the inverse of the force constants times those forces, and the Raman tensors turn the shifts into a further change of ε∞, 4π/V times their product. That adds:

```
 0.261   0.254   0.355   0.029  -0.082   0.076
 0.175   0.399   0.248  -0.005   0.010   0.060
 0.075   0.151   0.417   0.024  -0.019   0.109
-0.009   0.012   0.014   0.104  -0.001   0.002
-0.007   0.060   0.030   0.010   0.085   0.001
-0.018   0.003   0.004   0.037  -0.015   0.106
```

So the whole tensor is:

```
 0.299   0.230   0.260   0.061   0.008   0.006
 0.310   0.333   0.264   0.013   0.033  -0.004
 0.233   0.182   0.295   0.030  -0.035   0.034
 0.002   0.009   0.007   0.009  -0.006  -0.004
 0.022   0.013   0.003   0.012  -0.026   0.022
-0.008  -0.017  -0.003  -0.001   0.009  -0.020
```

The strain xx was repeated from a mesh of 5×5×4, which returned these values of ε∞ for its two senses:

```
4.381729 4.061202 4.183134 0.087384 -0.052841 0.271498
4.396758 4.107141 4.238854 0.094232 -0.042585 0.279126
```

Its largest entry is p₂₂ = 0.333. The tests of the frequencies move the ions' part by up to 0.0015, and the Raman tensors' error by up to 0.0440. That repeat moves its column by up to 0.0002. In quadrature, and rounded up, that is ±0.045. The cutoff and the size of the strains weren't tested.

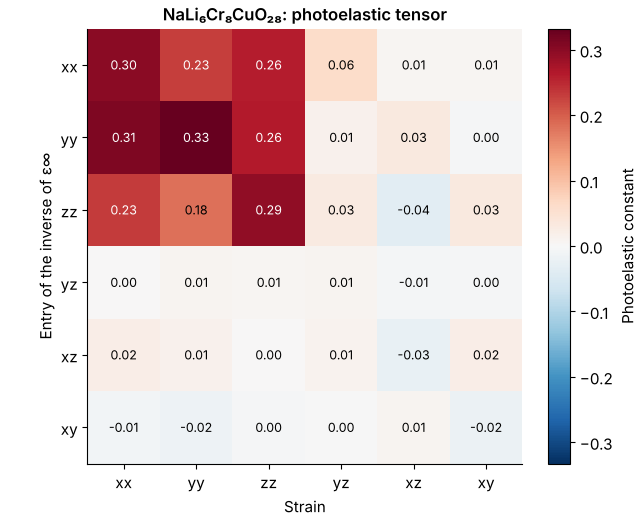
The photoelastic constants of polymorph S64 of NaLi6Cr8CuO28, with the atoms free: the change of each entry of the inverse of ε∞ for each strain.

The same stresses and forces give the elastic constants in GPa, with the atoms free:

```
 48.2   14.3   17.5    1.5   -3.5   -1.3
 14.3   74.1   35.5   -1.1   -4.2   -0.2
 17.5   35.5   79.3   -0.7  -16.2   -1.4
  1.5   -1.1   -0.7   31.3    1.7   -5.0
 -3.5   -4.2  -16.2    1.7   20.1   -1.0
 -1.3   -0.2   -1.4   -5.0   -1.0   12.7
```

Their inverse gives the strains for a pressure of 1 GPa as -1.6619, -0.7046, -0.8079, 0.0412, -1.1030, -0.3381%. Through p, ε∞ then changes by 0.16875, 0.16674 and 0.12840 along x, y and z, and over 2n that is 0.04029, 0.04126 and 0.03129 in the index for each GPa.

Sound bends light in proportion to n⁶p²/ρv³. The density ρ is 2930 kg/m³, and the speed v of a compression along each axis, taken as √(C/ρ) with that axis's own constant, is 4055, 5030 and 5204 m/s. With the light's polarisation as rows and the sound's direction as columns, the figures in 10⁻¹⁵ s³/kg are:

```
38.62  11.96  13.82
33.56  20.20  11.52
20.69   6.62  15.68
```

That leaves out the coupling to shear waves along an axis of low symmetry.

The error bars are numerical, and rounded up. They leave out the functional's own error, which is usually the larger, and all effects of temperature.

```
Our DFT code, r²SCAN+rVV10, the stress and forces of a strained cell: 44 atoms (P1 at rest), 5×5×4 k-points, 500 eV, 21 s (median of 12 runs) on one NVIDIA GB200 GPU
Our DFT code, r²SCAN, ε∞ of a strained cell: 44 atoms (P1 at rest), 4×4×3 k-points, 500 eV, 162 s (median of 12 runs) on one NVIDIA GB200 GPU
Our DFT code, r²SCAN, ε∞ of a strained cell, from a finer mesh: 44 atoms (P1 at rest), 5×5×4 k-points, 500 eV, 4.0 min (median of 2 runs) on one NVIDIA GB200 GPU
```
